# Charges and bonding: Bi3SbW3I32, polymorph S8

The nominal charges in Bi3SbW3I32 are Bi +3, Sb +5, W +6 and I -1.

It is one ordered structure, in space group P1.

Bader's analysis divides space at the surfaces across which the electron density has no gradient, so that each nucleus has a basin. The basins were found in the density of all electrons, rebuilt from the projector-augmented waves, with the weights of Yu and Trinkle in critic2. The smooth valence density was then added up in them, since a grid can't resolve the cusps at the nuclei.

The cell has 39 atoms, and these vectors in Å, which fix the axes x, y and z and all fractional coordinates: a₁ = (11.7632, -0.0272, -0.0731); a₂ = (5.8548, 10.2170, 0.0092); a₃ = (2.3752, 5.1961, 13.3962). The density is that of r²SCAN+rVV10 in VASP at 600 eV, on a 3×3×2 mesh of k-points, and is tabulated on a grid of 180×180×216 points.

```
       N       E                     dE             d eps       ncg     rms          rms(c)
DAV:   1    -0.115594541997E+04   -0.11559E+04   -0.18045E+01  5184   0.170E+01    0.644E+01
DAV:   2    -0.115103127367E+04    0.49141E+01   -0.13982E+01  5552   0.132E+01    0.359E+01
DAV:   3    -0.115536178980E+04   -0.43305E+01   -0.27329E+01  6168   0.175E+01    0.406E+01
DAV:   4    -0.114612589249E+04    0.92359E+01   -0.13431E+01  5312   0.983E+00    0.920E+00
DAV:   5    -0.114560548733E+04    0.52041E+00   -0.43022E+00  6432   0.596E+00    0.621E+00
DAV:   6    -0.114566899601E+04   -0.63509E-01   -0.10237E+00  5676   0.260E+00    0.474E+00
DAV:   7    -0.114558605658E+04    0.82939E-01   -0.23156E-01  6176   0.124E+00    0.320E+00
DAV:   8    -0.114557582533E+04    0.10231E-01   -0.65736E-02  5588   0.654E-01    0.219E+00
DAV:   9    -0.114555456669E+04    0.21259E-01   -0.74282E-02  5688   0.672E-01    0.106E+00
DAV:  10    -0.114554373909E+04    0.10828E-01   -0.43051E-02  5552   0.495E-01    0.653E-01
DAV:  11    -0.114554441370E+04   -0.67461E-03   -0.23867E-02  5792   0.362E-01    0.515E-01
DAV:  12    -0.114554520221E+04   -0.78851E-03   -0.35778E-03  5756   0.174E-01    0.478E-01
DAV:  13    -0.114554531312E+04   -0.11091E-03   -0.27047E-04  6272   0.723E-02    0.451E-01
DAV:  14    -0.114554516923E+04    0.14388E-03   -0.12313E-04  4716   0.389E-02    0.541E-01
DAV:  15    -0.114554515319E+04    0.16038E-04   -0.21494E-03  4336   0.985E-02    0.321E-01
DAV:  16    -0.114554500257E+04    0.15063E-03   -0.72389E-04  6244   0.787E-02    0.471E-01
DAV:  17    -0.114554500762E+04   -0.50553E-05   -0.18769E-04  4504   0.334E-02    0.412E-01
DAV:  18    -0.114554500332E+04    0.43014E-05   -0.10585E-05  2860   0.204E-02
   1 F= -.11455450E+04 E0= -.11455450E+04  d E =-.261309E-11
```

This is critic2's table, with the atoms in order of atomic number. Volumes are in bohr³, each of 0.14818 Å³. The last column has the valence electrons in each basin, and the columns cp, ncp and mult, which label the sites, aren't used. Nor are Pop and Lap, the sums of the whole density and its Laplacian, which the cusps spoil.

```
* Integrated atomic properties
# Integrable properties 1 to 4
# Id   cp   ncp   Name  Z   mult     Volume            Pop             Lap          electrons
  1    1    1      Sb   51  --   1.64695971E+02  4.85413190E+01 -1.51812817E+00  1.39762029E+01
  2    2    2      I    53  --   3.26706872E+02  5.15464557E+01  2.95788457E+00  6.95799224E+00
  3    3    3      I    53  --   2.95723074E+02  5.18824207E+01  8.07914948E+00  7.27821342E+00
  4    4    4      I    53  --   3.10875440E+02  5.18847317E+01  9.05165834E-01  7.37579646E+00
  5    5    5      I    53  --   2.88840693E+02  5.18884524E+01 -4.42053339E+00  7.22095008E+00
  6    6    6      I    53  --   3.46660101E+02  5.18315624E+01  2.80309747E+00  7.32979434E+00
  7    7    7      I    53  --   2.77486815E+02  5.44902580E+01  1.30664387E+01  7.25887957E+00
  8    8    8      I    53  --   3.39432168E+02  5.26324090E+01  2.89635289E+00  7.36976504E+00
  9    9    9      I    53  --   3.53813791E+02  5.14512323E+01 -8.51059061E-01  7.34523342E+00
  10   10   10     I    53  --   2.80773410E+02  5.15218788E+01  9.31660146E+00  7.22300932E+00
  11   11   11     I    53  --   3.41166218E+02  5.17011121E+01 -9.56869051E-01  7.42372282E+00
  12   12   12     I    53  --   3.70174658E+02  5.24928069E+01 -1.95280546E+00  7.37271698E+00
  13   13   13     I    53  --   3.31588857E+02  5.25075589E+01  3.06010780E+00  7.35547743E+00
  14   14   14     I    53  --   2.81609430E+02  5.40693138E+01 -6.34416097E+00  7.10480683E+00
  15   15   15     I    53  --   3.20346685E+02  6.39119561E+01 -3.89488543E+00  7.36707962E+00
  16   16   16     I    53  --   3.41282307E+02  5.15346243E+01 -3.65613048E-01  7.24069290E+00
  17   17   17     I    53  --   3.44755000E+02  5.36121635E+01 -5.08987170E+00  7.38598982E+00
  18   18   18     I    53  --   3.24533542E+02  5.16876194E+01 -2.02217542E+00  7.37822238E+00
  19   19   19     I    53  --   3.35863956E+02  5.16463390E+01  3.80883982E+00  7.38298938E+00
  20   20   20     I    53  --   3.44737830E+02  5.18180878E+01 -2.94777564E+00  7.39966754E+00
  21   21   21     I    53  --   2.80685686E+02  5.18215813E+01  7.66614950E+00  7.25794067E+00
  22   22   22     I    53  --   3.08015454E+02  5.20588646E+01  1.20962607E+00  7.26295199E+00
  23   23   23     I    53  --   2.82059039E+02  5.20647721E+01 -2.00385733E+01  7.21217594E+00
  24   24   24     I    53  --   2.76901755E+02  5.33169276E+01 -4.59314271E+00  7.23207547E+00
  25   25   25     I    53  --   2.94129031E+02  5.14398601E+01  1.20044386E+01  7.18433331E+00
  26   26   26     I    53  --   2.91814139E+02  5.18241043E+01 -3.98295622E+01  7.24312128E+00
  27   27   27     I    53  --   2.75266480E+02  6.19358101E+01  1.52437268E+01  7.20524017E+00
  28   28   28     I    53  --   2.80945949E+02  5.13666098E+01  1.69781478E+01  7.24619209E+00
  29   29   29     I    53  --   2.87943371E+02  5.15516958E+01  1.42278324E+01  7.27329293E+00
  30   30   30     I    53  --   2.79085035E+02  5.27324656E+01 -7.12932950E+00  7.20907024E+00
  31   31   31     I    53  --   2.95948504E+02  5.13887753E+01 -1.07109791E-01  7.26892400E+00
  32   32   32     I    53  --   2.81919695E+02  5.14579738E+01 -1.08595970E+01  7.22150505E+00
  33   33   33     I    53  --   2.83325687E+02  5.14707980E+01  1.71866034E+00  7.21504527E+00
  34   34   34     W    74  --   1.03899110E+02  6.98829294E+01  4.13715578E+00  1.25528829E+01
  35   35   35     W    74  --   1.04622756E+02  7.22102589E+01 -1.99688675E+00  1.25406403E+01
  36   36   36     W    74  --   1.06928696E+02  6.99824827E+01 -4.61013718E+00  1.26034949E+01
  37   37   37     Bi   83  --   1.68951082E+02  8.01136035E+01  5.91647745E-01  1.58367215E+01
  38   38   38     Bi   83  --   1.72264750E+02  7.90303311E+01  1.23576036E+00  1.58419948E+01
  39   39   39     Bi   83  --   1.76719829E+02  7.71308863E+01 -2.37856772E+00  1.58451940E+01
------------------------------------------------------------------------------------------------
  Sum                            1.08724929E+04  2.18543303E+03 -8.90261198E-11  3.31999999E+02
```

critic2 took 27.5 s, reading the grids included, with 16 threads (AMD EPYC).

The basins hold 332.000 of the cell's 332 valence electrons, and fill 1611.14 of its 1611.14 Å³. An atom's charge is the valence count that the calculation gives it, less the electrons N in its basin. Its radius is that of a sphere of the basin's volume.

| Site | Atoms | Fractional position | Valence | N | Charge (e) | Volume (Å³) | Radius (Å) |
| --- | --- | --- | --- | --- | --- | --- | --- |
| Bi1 | 1 | 0.180 0.428 0.986 | 17 | 15.837 | +1.163 | 25.04 | 1.81 |
| Bi2 | 1 | 0.479 0.561 0.984 | 17 | 15.842 | +1.158 | 25.53 | 1.83 |
| Bi3 | 1 | 0.750 0.746 0.965 | 17 | 15.845 | +1.155 | 26.19 | 1.84 |
| Sb | 1 | 0.294 0.013 0.980 | 15 | 13.976 | +1.024 | 24.41 | 1.80 |
| W1 | 1 | 0.351 0.982 0.479 | 14 | 12.553 | +1.447 | 15.40 | 1.54 |
| W2 | 1 | 0.023 0.662 0.452 | 14 | 12.541 | +1.459 | 15.50 | 1.55 |
| W3 | 1 | 0.673 0.308 0.488 | 14 | 12.604 | +1.396 | 15.85 | 1.56 |
| I1 | 1 | 0.819 0.131 0.838 | 7 | 6.958 | +0.042 | 48.41 | 2.26 |
| I2 | 1 | 0.563 0.944 0.362 | 7 | 7.278 | -0.278 | 43.82 | 2.19 |
| I3 | 1 | 0.546 0.024 0.838 | 7 | 7.376 | -0.376 | 46.07 | 2.22 |
| I4 | 1 | 0.893 0.264 0.388 | 7 | 7.221 | -0.221 | 42.80 | 2.17 |
| I5 | 1 | 0.091 0.000 0.103 | 7 | 7.330 | -0.330 | 51.37 | 2.31 |
| I6 | 1 | 0.232 0.256 0.356 | 7 | 7.259 | -0.259 | 41.12 | 2.14 |
| I7 | 1 | 0.259 0.895 0.852 | 7 | 7.370 | -0.370 | 50.30 | 2.29 |
| I8 | 1 | 0.131 0.304 0.845 | 7 | 7.345 | -0.345 | 52.43 | 2.32 |
| I9 | 1 | 0.475 0.366 0.608 | 7 | 7.223 | -0.223 | 41.61 | 2.15 |
| I10 | 1 | 0.521 0.702 0.117 | 7 | 7.424 | -0.424 | 50.56 | 2.29 |
| I11 | 1 | 0.666 0.282 0.107 | 7 | 7.373 | -0.373 | 54.85 | 2.36 |
| I12 | 1 | 0.371 0.136 0.110 | 7 | 7.356 | -0.356 | 49.14 | 2.27 |
| I13 | 1 | 0.554 0.290 0.365 | 7 | 7.105 | -0.105 | 41.73 | 2.15 |
| I14 | 1 | 0.973 0.721 0.829 | 7 | 7.367 | -0.367 | 47.47 | 2.25 |
| I15 | 1 | 0.823 0.915 0.040 | 7 | 7.241 | -0.241 | 50.57 | 2.29 |
| I16 | 1 | 0.690 0.604 0.846 | 7 | 7.386 | -0.386 | 51.09 | 2.30 |
| I17 | 1 | 0.230 0.562 0.105 | 7 | 7.378 | -0.378 | 48.09 | 2.26 |
| I18 | 1 | 0.406 0.464 0.849 | 7 | 7.383 | -0.383 | 49.77 | 2.28 |
| I19 | 1 | 0.949 0.431 0.112 | 7 | 7.400 | -0.400 | 51.08 | 2.30 |
| I20 | 1 | 0.236 0.626 0.343 | 7 | 7.258 | -0.258 | 41.59 | 2.15 |
| I21 | 1 | 0.918 0.626 0.321 | 7 | 7.263 | -0.263 | 45.64 | 2.22 |
| I22 | 1 | 0.141 0.027 0.589 | 7 | 7.212 | -0.212 | 41.80 | 2.15 |
| I23 | 1 | 0.471 0.713 0.601 | 7 | 7.232 | -0.232 | 41.03 | 2.14 |
| I24 | 1 | 0.806 0.335 0.641 | 7 | 7.184 | -0.184 | 43.59 | 2.18 |
| I25 | 1 | 0.817 0.697 0.570 | 7 | 7.243 | -0.243 | 43.24 | 2.18 |
| I26 | 1 | 0.788 0.040 0.602 | 7 | 7.205 | -0.205 | 40.79 | 2.14 |
| I27 | 1 | 0.458 0.042 0.590 | 7 | 7.246 | -0.246 | 41.63 | 2.15 |
| I28 | 1 | 0.134 0.704 0.577 | 7 | 7.273 | -0.273 | 42.67 | 2.17 |
| I29 | 1 | 0.604 0.580 0.402 | 7 | 7.209 | -0.209 | 41.36 | 2.15 |
| I30 | 1 | 0.903 0.941 0.345 | 7 | 7.269 | -0.269 | 43.86 | 2.19 |
| I31 | 1 | 0.256 0.923 0.359 | 7 | 7.221 | -0.221 | 41.78 | 2.15 |
| I32 | 1 | 0.136 0.387 0.559 | 7 | 7.215 | -0.215 | 41.98 | 2.16 |

For an error bar the charges were found again in r²SCAN with lighter settings: 500 eV, a 2×2×1 mesh, a grid of 144×144×180 points and no rVV10.

```
* Integrated atomic properties
# Integrable properties 1 to 4
# Id   cp   ncp   Name  Z   mult     Volume            Pop             Lap          electrons
  1    1    1      Sb   51  --   1.64704766E+02  4.76949677E+01 -1.87707738E+00  1.39756050E+01
  2    2    2      I    53  --   3.26803139E+02  5.23237781E+01 -5.61663706E+00  6.95808551E+00
  3    3    3      I    53  --   2.95565124E+02  6.64330506E+01  2.66260382E+01  7.27660058E+00
  4    4    4      I    53  --   3.10878833E+02  5.19427180E+01  1.11567579E+01  7.37811644E+00
  5    5    5      I    53  --   2.88784703E+02  5.16274016E+01  1.50814752E+01  7.22228472E+00
  6    6    6      I    53  --   3.46622543E+02  5.16238226E+01 -3.30412258E+01  7.32970528E+00
  7    7    7      I    53  --   2.77480214E+02  5.22800070E+01 -5.19964497E+00  7.25853260E+00
  8    8    8      I    53  --   3.39458301E+02  5.19505615E+01  3.56163301E+00  7.36786685E+00
  9    9    9      I    53  --   3.53943249E+02  5.63495445E+01 -2.61901860E-01  7.34673989E+00
  10   10   10     I    53  --   2.80677899E+02  5.09699521E+01  2.59104261E+00  7.22208995E+00
  11   11   11     I    53  --   3.41410771E+02  5.48842577E+01  9.60227447E+00  7.42653628E+00
  12   12   12     I    53  --   3.70200843E+02  5.14218778E+01 -1.32532206E+00  7.37540242E+00
  13   13   13     I    53  --   3.31588508E+02  5.16864084E+01  6.01544294E-01  7.35337997E+00
  14   14   14     I    53  --   2.81568901E+02  5.10205008E+01 -4.51515250E+01  7.10285696E+00
  15   15   15     I    53  --   3.20432231E+02  5.81777101E+01 -4.89210046E+00  7.37011496E+00
  16   16   16     I    53  --   3.41487818E+02  5.14310598E+01 -5.13101429E+00  7.24326022E+00
  17   17   17     I    53  --   3.44899328E+02  5.11097811E+01 -3.36223467E+00  7.38825492E+00
  18   18   18     I    53  --   3.24691745E+02  1.05687376E+02  1.37901996E+01  7.38277071E+00
  19   19   19     I    53  --   3.36094648E+02  5.19284111E+01 -1.65628802E+00  7.38682697E+00
  20   20   20     I    53  --   3.44832659E+02  5.22677302E+01 -2.15857623E+01  7.40184693E+00
  21   21   21     I    53  --   2.80670428E+02  5.40913827E+01  6.74973662E+01  7.25854331E+00
  22   22   22     I    53  --   3.08049889E+02  5.26017778E+01  1.00935878E+00  7.26152779E+00
  23   23   23     I    53  --   2.81917742E+02  5.50838609E+01 -5.27863405E+00  7.21012549E+00
  24   24   24     I    53  --   2.76874064E+02  5.15144984E+01 -3.73036112E+00  7.23268157E+00
  25   25   25     I    53  --   2.94063838E+02  5.13595913E+01  3.12563200E+00  7.18509384E+00
  26   26   26     I    53  --   2.91793439E+02  5.08290690E+01 -4.58812193E+00  7.24420167E+00
  27   27   27     I    53  --   2.75144754E+02  5.11912025E+01  9.42901093E+00  7.20327301E+00
  28   28   28     I    53  --   2.80913267E+02  5.29809229E+01 -1.43372627E+01  7.24619312E+00
  29   29   29     I    53  --   2.87948853E+02  5.14011661E+01  2.04180123E+01  7.27371775E+00
  30   30   30     I    53  --   2.78993028E+02  5.12699237E+01  1.88326326E+00  7.20867355E+00
  31   31   31     I    53  --   2.95840686E+02  5.19173118E+01  1.59812911E+01  7.26826782E+00
  32   32   32     I    53  --   2.81873206E+02  5.15273531E+01 -2.06550546E+01  7.22080101E+00
  33   33   33     I    53  --   2.83308604E+02  5.04638739E+01 -1.42930195E+01  7.21515827E+00
  34   34   34     W    74  --   1.04136429E+02  6.77739231E+01  3.10289700E+00  1.25568645E+01
  35   35   35     W    74  --   1.04790308E+02  6.61463608E+01 -7.32090824E+00  1.25429303E+01
  36   36   36     W    74  --   1.07112119E+02  7.38893955E+01  4.15571886E-03  1.26058821E+01
  37   37   37     Bi   83  --   1.68688952E+02  7.53419522E+01 -5.10537306E+00  1.58281789E+01
  38   38   38     Bi   83  --   1.71923537E+02  1.00396923E+02 -6.07325087E+00  1.58336501E+01
  39   39   39     Bi   83  --   1.76323499E+02  7.64604927E+01  5.02076753E+00  1.58373596E+01
------------------------------------------------------------------------------------------------
  Sum                            1.08724929E+04  2.24905190E+03  3.53761465E-12  3.32000001E+02
```

critic2 took 23.7 s, reading the grids included, with 16 threads (AMD EPYC).

Then they were found with those settings in the hybrid HSE06.

```
       N       E                     dE             d eps       ncg     rms          rms(c)
DAV:   1    -0.140381786343E+03   -0.14038E+03   -0.72360E+00  1992   0.891E+00    0.959E+01
DAV:   2    -0.140253319852E+03    0.12847E+00   -0.92514E-01  2944   0.483E+00    0.924E+01
DAV:   3    -0.140305721493E+03   -0.52402E-01   -0.26287E-01  1912   0.120E+00    0.778E+01
DAV:   4    -0.140287065010E+03    0.18656E-01   -0.78290E-02  2328   0.932E-01    0.575E+01
DAV:   5    -0.140285947688E+03    0.11173E-02   -0.30195E-02  1720   0.493E-01    0.411E+01
DAV:   6    -0.140287778757E+03   -0.18311E-02   -0.81585E-03  2208   0.369E-01    0.307E+01
DAV:   7    -0.140286056942E+03    0.17218E-02   -0.27743E-03  1288   0.250E-01    0.237E+01
DAV:   8    -0.140286656075E+03   -0.59913E-03   -0.19881E-03  1192   0.276E-01    0.178E+01
DAV:   9    -0.140286287865E+03    0.36821E-03   -0.46252E-04   848   0.216E-01    0.132E+01
DAV:  10    -0.140286373186E+03   -0.85321E-04   -0.34477E-04   864   0.225E-01    0.990E+00
DAV:  11    -0.140286368421E+03    0.47653E-05   -0.24201E-04   864   0.198E-01    0.743E+00
DAV:  12    -0.140286386040E+03   -0.17619E-04   -0.21034E-04   864   0.195E-01    0.557E+00
DAV:  13    -0.140286409348E+03   -0.23308E-04   -0.18826E-04   832   0.173E-01    0.418E+00
DAV:  14    -0.140286429212E+03   -0.19864E-04   -0.17037E-04   864   0.187E-01
   1 F= -.14028643E+03 E0= -.14028643E+03  d E =-.259563E-26
```

```
* Integrated atomic properties
# Integrable properties 1 to 4
# Id   cp   ncp   Name  Z   mult     Volume            Pop             Lap          electrons
  1    1    1      Sb   51  --   1.63371993E+02  4.76469350E+01 -1.82711776E+00  1.39277001E+01
  2    2    2      I    53  --   3.25357191E+02  5.22950190E+01 -5.33860506E+00  6.93003520E+00
  3    3    3      I    53  --   2.95565361E+02  6.64412258E+01  2.59756072E+01  7.28491128E+00
  4    4    4      I    53  --   3.11396664E+02  5.19611725E+01  1.03705655E+01  7.39606841E+00
  5    5    5      I    53  --   2.88337753E+02  5.16252911E+01  1.46467140E+01  7.22138806E+00
  6    6    6      I    53  --   3.46978125E+02  5.16374598E+01 -3.22753868E+01  7.34301305E+00
  7    7    7      I    53  --   2.77368869E+02  5.22870619E+01 -4.74695876E+00  7.26583339E+00
  8    8    8      I    53  --   3.40029856E+02  5.19675452E+01  3.90671327E+00  7.38457004E+00
  9    9    9      I    53  --   3.54679512E+02  5.63682398E+01  1.05012876E-01  7.36533831E+00
  10   10   10     I    53  --   2.80151131E+02  5.09656409E+01  3.06288677E+00  7.21836796E+00
  11   11   11     I    53  --   3.42513556E+02  5.49089932E+01  1.01376007E+01  7.45074912E+00
  12   12   12     I    53  --   3.70745691E+02  5.14366131E+01 -1.51561805E+00  7.38996301E+00
  13   13   13     I    53  --   3.32103176E+02  5.17051140E+01  8.81733908E-01  7.37156103E+00
  14   14   14     I    53  --   2.80744492E+02  5.10117073E+01 -4.39412515E+01  7.09461233E+00
  15   15   15     I    53  --   3.20922603E+02  5.81941621E+01 -4.34744186E+00  7.38619465E+00
  16   16   16     I    53  --   3.42586150E+02  5.14557440E+01 -5.20582375E+00  7.26759023E+00
  17   17   17     I    53  --   3.45495789E+02  5.11264531E+01 -3.16923695E+00  7.40464212E+00
  18   18   18     I    53  --   3.25144103E+02  1.05703107E+02  6.23386205E+00  7.39818628E+00
  19   19   19     I    53  --   3.36734329E+02  5.19457565E+01 -2.85116602E+00  7.40393082E+00
  20   20   20     I    53  --   3.45411332E+02  5.22842436E+01 -1.79947246E+01  7.41812425E+00
  21   21   21     I    53  --   2.80360636E+02  5.40940187E+01  6.62046542E+01  7.26120471E+00
  22   22   22     I    53  --   3.07629966E+02  5.26018862E+01  7.18592368E-01  7.26197548E+00
  23   23   23     I    53  --   2.81699927E+02  5.50868996E+01 -5.80666589E+00  7.21396013E+00
  24   24   24     I    53  --   2.76646854E+02  5.15185276E+01 -3.10659056E+00  7.23731425E+00
  25   25   25     I    53  --   2.94264024E+02  5.13708559E+01  2.33492611E+00  7.19672238E+00
  26   26   26     I    53  --   2.91460144E+02  5.08299715E+01 -4.81587927E+00  7.24594247E+00
  27   27   27     I    53  --   2.74572265E+02  5.11858092E+01  1.00616549E+01  7.19865785E+00
  28   28   28     I    53  --   2.80685606E+02  5.29842137E+01 -1.41743728E+01  7.24997577E+00
  29   29   29     I    53  --   2.87828327E+02  5.14069703E+01  2.00333192E+01  7.28017856E+00
  30   30   30     I    53  --   2.78505187E+02  5.12687583E+01  5.69251535E-01  7.20821655E+00
  31   31   31     I    53  --   2.95581228E+02  5.19199191E+01  1.57866188E+01  7.27133415E+00
  32   32   32     I    53  --   2.81609528E+02  5.15303929E+01 -1.91653665E+01  7.22406988E+00
  33   33   33     I    53  --   2.82922638E+02  5.04650681E+01 -1.40073210E+01  7.21725527E+00
  34   34   34     W    74  --   1.05062586E+02  6.77480838E+01  3.40273856E+00  1.25288838E+01
  35   35   35     W    74  --   1.05776493E+02  6.61218397E+01 -7.18869472E+00  1.25156461E+01
  36   36   36     W    74  --   1.08202628E+02  7.38698665E+01  2.15063728E-01  1.25845483E+01
  37   37   37     Bi   83  --   1.67779786E+02  7.53024426E+01 -2.08190181E+00  1.57887746E+01
  38   38   38     Bi   83  --   1.71065268E+02  1.00359381E+02 -6.40245508E+00  1.57965303E+01
  39   39   39     Bi   83  --   1.75202096E+02  7.64189941E+01  5.31506320E+00  1.57960307E+01
------------------------------------------------------------------------------------------------
  Sum                            1.08724929E+04  2.24905138E+03 -1.90985006E-11  3.32000001E+02
```

The error bar is the root of the sum of the squares of the two changes in each element's mean. It covers the settings and the choice between these two functionals, and not the choice of how to divide space.

| Element | First run (e) | Lighter settings (e) | HSE06 (e) | ± |
| --- | --- | --- | --- | --- |
| Bi | +1.159 | +1.167 | +1.206 | 0.040 |
| Sb | +1.024 | +1.024 | +1.072 | 0.048 |
| W | +1.434 | +1.431 | +1.457 | 0.026 |
| I | -0.275 | -0.276 | -0.283 | 0.008 |

Hirshfeld's rule divides space otherwise. It shares the density at each point among the atoms in proportion to their free, neutral densities, and usually gives smaller charges. Here it was applied to the smooth valence density of the first run.

```
* Integrated atomic properties
# Integrable properties 1 to 4
# Id   cp   ncp   Name  Z   mult     Volume            Pop             Lap          electrons
  1    1    1      Sb   51  --   2.31124405E+02  4.92936656E+01  1.01274713E+00  1.46945382E+01
  2    2    2      I    53  --   3.25343307E+02  5.16092877E+01  4.03315271E-02  7.02075599E+00
  3    3    3      I    53  --   2.83716218E+02  5.16634583E+01 -1.99209665E-01  7.07181537E+00
  4    4    4      I    53  --   2.89282129E+02  5.16400153E+01 -3.22821219E-01  7.14107661E+00
  5    5    5      I    53  --   2.78945690E+02  5.16815074E+01 -1.58426573E-01  7.02857635E+00
  6    6    6      I    53  --   3.26742011E+02  5.16250776E+01 -2.46682268E-01  7.13378502E+00
  7    7    7      I    53  --   2.67286612E+02  5.42785425E+01 -1.80770693E-01  7.06043830E+00
  8    8    8      I    53  --   3.15505963E+02  5.23792139E+01 -3.38142402E-01  7.12702776E+00
  9    9    9      I    53  --   3.29073847E+02  5.11851038E+01 -3.50760214E-01  7.09028024E+00
  10   10   10     I    53  --   2.71820471E+02  5.13083237E+01 -1.61872791E-01  7.02454222E+00
  11   11   11     I    53  --   3.06659207E+02  5.13870754E+01 -4.60658430E-01  7.11974397E+00
  12   12   12     I    53  --   3.44843957E+02  5.22831354E+01 -2.45136270E-01  7.17168710E+00
  13   13   13     I    53  --   3.09956193E+02  5.22573710E+01 -3.26724939E-01  7.11571216E+00
  14   14   14     I    53  --   2.77563714E+02  5.38843462E+01 -8.28781963E-02  6.93839529E+00
  15   15   15     I    53  --   2.97167483E+02  6.36441298E+01 -3.28425457E-01  7.11011990E+00
  16   16   16     I    53  --   3.24482367E+02  5.13560476E+01 -2.16629344E-01  7.06760037E+00
  17   17   17     I    53  --   3.19467162E+02  5.33425278E+01 -3.41198221E-01  7.12676649E+00
  18   18   18     I    53  --   2.99844144E+02  5.14173604E+01 -3.42930687E-01  7.11869214E+00
  19   19   19     I    53  --   3.09080445E+02  5.13698409E+01 -3.52259570E-01  7.11724255E+00
  20   20   20     I    53  --   3.17978301E+02  5.15468235E+01 -3.52959537E-01  7.13845369E+00
  21   21   21     I    53  --   2.70610832E+02  5.16055158E+01 -1.80627070E-01  7.05586669E+00
  22   22   22     I    53  --   2.95554318E+02  5.18379455E+01 -1.82710933E-01  7.05600238E+00
  23   23   23     I    53  --   2.73928043E+02  5.18568151E+01 -1.55881445E-01  7.01910966E+00
  24   24   24     I    53  --   2.68488180E+02  5.31086480E+01 -1.61048031E-01  7.03825718E+00
  25   25   25     I    53  --   2.85403573E+02  5.12691175E+01 -1.88555691E-01  7.01900812E+00
  26   26   26     I    53  --   2.80678134E+02  5.16139884E+01 -1.68890510E-01  7.04707404E+00
  27   27   27     I    53  --   2.67128737E+02  6.17319945E+01 -1.27529238E-01  7.01716368E+00
  28   28   28     I    53  --   2.71059672E+02  5.11563896E+01 -1.64263061E-01  7.05063098E+00
  29   29   29     I    53  --   2.76334115E+02  5.13347621E+01 -1.89390625E-01  7.06961192E+00
  30   30   30     I    53  --   2.70994708E+02  5.25268692E+01 -1.49935855E-01  7.01842956E+00
  31   31   31     I    53  --   2.83576696E+02  5.11656407E+01 -1.96856464E-01  7.05933293E+00
  32   32   32     I    53  --   2.72817435E+02  5.12559513E+01 -1.50075568E-01  7.03403808E+00
  33   33   33     I    53  --   2.75505429E+02  5.12689611E+01 -1.50044316E-01  7.02794174E+00
  34   34   34     W    74  --   1.65221634E+02  7.11517758E+01  1.02772534E+00  1.37373227E+01
  35   35   35     W    74  --   1.68958449E+02  7.34795148E+01  1.03006918E+00  1.37263871E+01
  36   36   36     W    74  --   1.71048566E+02  7.12083153E+01  9.65079635E-01  1.37450999E+01
  37   37   37     Bi   83  --   2.44982295E+02  8.09323905E+01  1.03958704E+00  1.66230652E+01
  38   38   38     Bi   83  --   2.50644213E+02  7.98431044E+01  1.03516362E+00  1.66227467E+01
  39   39   39     Bi   83  --   2.53674205E+02  7.79324788E+01  1.02359183E+00  1.66156611E+01
------------------------------------------------------------------------------------------------
  Sum                            1.08724929E+04  2.18543303E+03  5.41740963E-09  3.31999999E+02
```

critic2 took 31.9 s, reading the grids included, with 16 threads (AMD EPYC).

| Element | Valence | Mean N | Hirshfeld charge (e) | Bader charge (e) |
| --- | --- | --- | --- | --- |
| Bi | 17 | 16.621 | +0.380 | +1.159 |
| Sb | 15 | 14.694 | +0.306 | +1.024 |
| W | 14 | 13.736 | +0.264 | +1.434 |
| I | 7 | 7.070 | -0.070 | -0.275 |

The nominal charges are oxidation states that were assumed with the composition, and not calculated, so they need not be this structure's. Against them the mean Bader charges are Bi +1.16 for +3 (39%), Sb +1.02 for +5 (20%), W +1.43 for +6 (24%) and I -0.28 for -1 (28%).

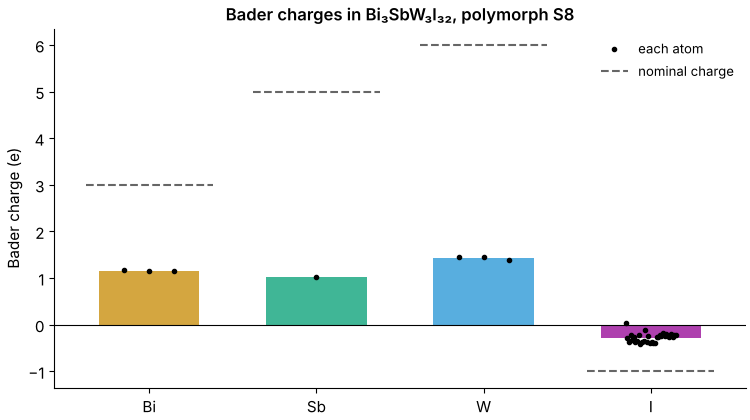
The Bader charge of each atom (dots) and each element's mean (bars), with the assumed nominal charges (dashed).

Neighbours are pairs with no third atom in the sphere that they span, and within 1.2 times either atom's nearest distance, with each distance scaled by the two covalent radii. A contact with under a fifth of the density of the densest one between the same elements is left out, as is one whose line dips twice. Along each pair's straight line the density of all electrons was interpolated, and its least value found. That lies close to the bond critical point of an unbent bond. It is low where closed shells touch, and higher where electrons are shared. Its place divides the distance into two radii.

| Pair | Distance (Å) | In the cell | Least density (e/Å³) | First radius (Å) | Second radius (Å) |
| --- | --- | --- | --- | --- | --- |
| W3–I13 | 2.561 | 1 | 0.639 | 1.23 | 1.33 |
| W3–I26 | 2.636 | 1 | 0.562 | 1.24 | 1.40 |
| W3–I9 | 2.655 | 1 | 0.540 | 1.25 | 1.41 |
| W3–I29 | 2.660 | 1 | 0.538 | 1.25 | 1.41 |
| W1–I22 | 2.661 | 1 | 0.535 | 1.25 | 1.41 |
| W2–I32 | 2.667 | 1 | 0.531 | 1.25 | 1.41 |
| W1–I27 | 2.670 | 1 | 0.532 | 1.25 | 1.42 |
| W3–I4 | 2.671 | 1 | 0.529 | 1.26 | 1.42 |
| W1–I31 | 2.672 | 1 | 0.529 | 1.26 | 1.42 |
| W1–I23 | 2.675 | 1 | 0.524 | 1.26 | 1.42 |
| W2–I25 | 2.687 | 1 | 0.516 | 1.26 | 1.42 |
| W2–I20 | 2.691 | 1 | 0.510 | 1.26 | 1.43 |
| W2–I21 | 2.691 | 1 | 0.512 | 1.26 | 1.43 |
| W2–I30 | 2.704 | 1 | 0.500 | 1.27 | 1.43 |
| W1–I6 | 2.714 | 1 | 0.493 | 1.28 | 1.44 |
| W2–I28 | 2.715 | 1 | 0.493 | 1.28 | 1.44 |
| W1–I2 | 2.736 | 1 | 0.474 | 1.29 | 1.45 |
| W3–I24 | 3.105 | 1 | 0.243 | 1.40 | 1.71 |
| I1–I24 | 2.902 | 1 | 0.361 | 1.39 | 1.51 |
| I1–I15 | 3.029 | 1 | 0.288 | 1.45 | 1.58 |
| Sb–I5 | 2.783 | 1 | 0.431 | 1.31 | 1.47 |
| Sb–I7 | 2.910 | 1 | 0.350 | 1.37 | 1.54 |
| Sb–I8 | 2.946 | 1 | 0.330 | 1.38 | 1.56 |
| Sb–I12 | 3.237 | 1 | 0.203 | 1.52 | 1.72 |
| Sb–I10 | 3.287 | 1 | 0.185 | 1.54 | 1.74 |
| Sb–I3 | 3.354 | 1 | 0.164 | 1.61 | 1.74 |
| Bi2–I11 | 2.892 | 1 | 0.375 | 1.39 | 1.50 |
| Bi3–I3 | 2.954 | 1 | 0.337 | 1.42 | 1.54 |
| Bi1–I12 | 2.983 | 1 | 0.321 | 1.43 | 1.55 |
| Bi3–I14 | 2.992 | 1 | 0.318 | 1.41 | 1.59 |
| Bi1–I19 | 3.022 | 1 | 0.300 | 1.45 | 1.57 |
| Bi1–I17 | 3.033 | 1 | 0.295 | 1.46 | 1.58 |
| Bi2–I18 | 3.034 | 1 | 0.294 | 1.43 | 1.61 |
| Bi2–I16 | 3.053 | 1 | 0.285 | 1.43 | 1.62 |
| Bi3–I15 | 3.098 | 1 | 0.268 | 1.46 | 1.64 |
| Bi1–I18 | 3.164 | 1 | 0.234 | 1.52 | 1.65 |
| Bi2–I17 | 3.171 | 1 | 0.232 | 1.52 | 1.65 |
| Bi3–I16 | 3.173 | 1 | 0.232 | 1.49 | 1.68 |
| Bi1–I8 | 3.203 | 1 | 0.220 | 1.54 | 1.67 |
| Bi1–I14 | 3.215 | 1 | 0.214 | 1.54 | 1.67 |
| Bi2–I10 | 3.229 | 1 | 0.208 | 1.55 | 1.68 |
| Bi3–I19 | 3.257 | 1 | 0.200 | 1.56 | 1.69 |
| Bi3–I10 | 3.323 | 1 | 0.178 | 1.60 | 1.73 |
| Bi2–I7 | 3.377 | 1 | 0.161 | 1.62 | 1.76 |

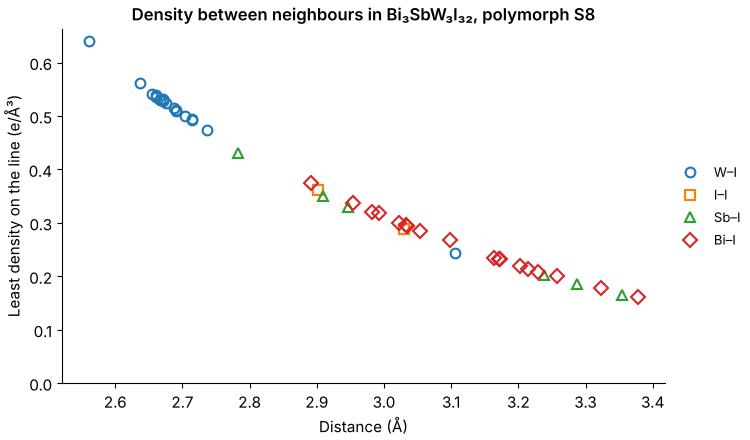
The least electron density on the straight line between each pair of neighbours, against their distance.

This is the density in e/Å³ along the densest contact of each pair of elements, against the share of the way from the first atom to the second.

| Share | W–I, 2.56 Å | I–I, 2.90 Å | Sb–I, 2.78 Å | Bi–I, 2.89 Å |
| --- | --- | --- | --- | --- |
| 0.15 | 31 | 20.2 | 21.6 | 21.6 |
| 0.20 | 10.3 | 6.02 | 8.15 | 8.6 |
| 0.25 | 4.64 | 1.98 | 2.79 | 3.25 |
| 0.30 | 2.21 | 0.94 | 1.16 | 1.37 |
| 0.35 | 1.18 | 0.595 | 0.658 | 0.716 |
| 0.40 | 0.781 | 0.44 | 0.486 | 0.471 |
| 0.45 | 0.653 | 0.372 | 0.434 | 0.385 |
| 0.50 | 0.648 | 0.363 | 0.441 | 0.38 |
| 0.55 | 0.716 | 0.406 | 0.495 | 0.431 |
| 0.60 | 0.848 | 0.507 | 0.605 | 0.537 |
| 0.65 | 1.09 | 0.689 | 0.798 | 0.72 |
| 0.70 | 1.68 | 1.04 | 1.2 | 1.07 |
| 0.75 | 3.71 | 2.04 | 2.46 | 2.08 |
| 0.80 | 10.8 | 6.01 | 7.37 | 6.11 |
| 0.85 | 28.8 | 20.3 | 23.1 | 20.5 |

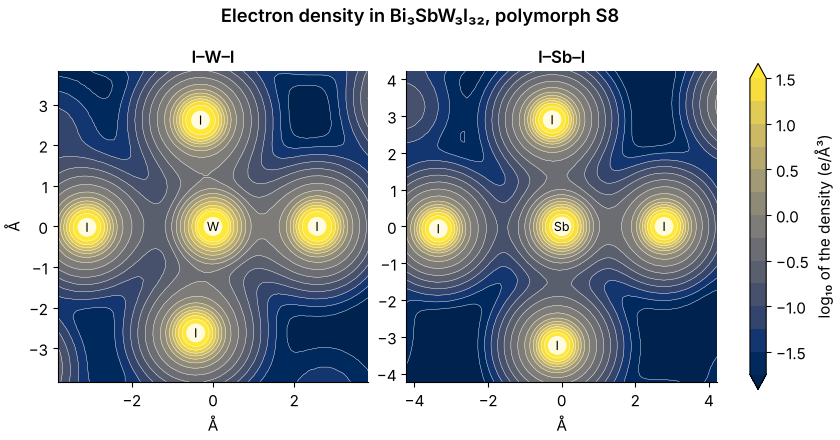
The density of all electrons in planes through I–W–I and I–Sb–I, with contours a quarter of a decade apart. Atoms within 0.35 Å of a plane are labelled.

The electron localisation function, ELF, is near 1 where electrons pair, 0.5 in a uniform gas, and near 0 between closed shells. It was found from the smooth valence orbitals on a grid of 70×72×90 points, so it is only qualitative near a nucleus, and means nothing inside the cores. These are its values along the same lines.

| Share | W–I | I–I | Sb–I | Bi–I |
| --- | --- | --- | --- | --- |
| 0.25 | 0.74 | 0.65 | 0.27 | 0.28 |
| 0.30 | 0.54 | 0.64 | 0.40 | 0.41 |
| 0.35 | 0.35 | 0.61 | 0.43 | 0.40 |
| 0.40 | 0.32 | 0.57 | 0.45 | 0.35 |
| 0.45 | 0.44 | 0.54 | 0.56 | 0.41 |
| 0.50 | 0.62 | 0.58 | 0.67 | 0.56 |
| 0.55 | 0.75 | 0.67 | 0.73 | 0.69 |
| 0.60 | 0.80 | 0.76 | 0.77 | 0.77 |
| 0.65 | 0.81 | 0.80 | 0.78 | 0.80 |
| 0.70 | 0.78 | 0.81 | 0.77 | 0.79 |
| 0.75 | 0.72 | 0.78 | 0.72 | 0.75 |

| Pair | Mean ELF where the density is least |
| --- | --- |
| W–I | 0.49 |
| I–I | 0.51 |
| Sb–I | 0.46 |
| Bi–I | 0.39 |

Its maxima above 0.6 that lie over 0.45 Å from every nucleus mark bonding pairs, lone pairs, or the closed outer shell of an anion or a cation. One this close to a heavy atom can lie inside its core. In a void with almost no density the function is unreliable. Those over 0.5 Å beyond the nearest atom's covalent radius aren't listed. This is the highest beside each site.

| Nearest site | ELF | Fractional position | Distance (Å) | Next nearest | Its distance (Å) |
| --- | --- | --- | --- | --- | --- |
| I1 | 0.94 | 0.729 0.194 0.844 | 0.97 | I24 | 3.03 |
| I24 | 0.93 | 0.729 0.417 0.656 | 1.02 | I1 | 3.14 |
| I15 | 0.93 | 0.914 0.861 0.044 | 0.94 | I1 | 3.23 |
| I7 | 0.92 | 0.171 0.903 0.867 | 0.99 | Sb | 3.29 |
| I8 | 0.92 | 0.043 0.319 0.856 | 0.96 | Sb | 3.32 |
| I16 | 0.92 | 0.771 0.514 0.867 | 0.99 | Bi3 | 3.44 |
| I14 | 0.92 | 0.000 0.778 0.844 | 0.97 | Bi3 | 3.29 |
| I4 | 0.92 | 0.900 0.347 0.367 | 0.95 | W3 | 3.09 |
| I3 | 0.92 | 0.557 0.083 0.867 | 1.01 | Bi3 | 3.25 |
| I12 | 0.92 | 0.457 0.125 0.078 | 1.02 | Bi1 | 3.35 |
| I18 | 0.92 | 0.471 0.361 0.867 | 1.01 | Bi2 | 3.45 |
| I17 | 0.92 | 0.157 0.653 0.078 | 0.95 | Bi1 | 3.29 |
| I29 | 0.92 | 0.671 0.597 0.367 | 0.94 | I21 | 3.03 |
| I19 | 0.92 | 0.929 0.375 0.089 | 0.98 | Bi1 | 3.33 |
| I5 | 0.92 | 0.071 0.069 0.133 | 0.99 | Sb | 3.15 |
| I26 | 0.91 | 0.886 0.000 0.600 | 1.01 | W3 | 3.12 |
| I32 | 0.91 | 0.071 0.361 0.589 | 0.93 | W2 | 3.11 |
| I2 | 0.91 | 0.571 0.889 0.322 | 0.99 | I29 | 3.19 |
| I11 | 0.91 | 0.614 0.236 0.122 | 0.95 | Bi2 | 3.19 |
| I31 | 0.91 | 0.329 0.875 0.322 | 0.97 | W1 | 3.11 |
| I22 | 0.91 | 0.114 0.111 0.600 | 0.95 | W1 | 3.09 |
| I6 | 0.91 | 0.300 0.278 0.344 | 0.93 | W1 | 3.04 |
| I25 | 0.91 | 0.786 0.792 0.567 | 0.97 | W2 | 3.04 |
| I30 | 0.91 | 0.871 0.958 0.278 | 1.00 | W2 | 3.18 |
| I9 | 0.91 | 0.471 0.431 0.633 | 0.95 | W3 | 3.10 |
| I23 | 0.91 | 0.557 0.694 0.622 | 1.00 | I25 | 3.05 |
| I20 | 0.91 | 0.314 0.583 0.389 | 1.01 | W2 | 3.16 |
| I27 | 0.91 | 0.543 0.958 0.622 | 1.00 | W1 | 3.15 |
| I13 | 0.91 | 0.614 0.208 0.356 | 0.92 | W3 | 2.92 |
| I21 | 0.91 | 0.857 0.722 0.278 | 0.99 | W2 | 3.08 |
| I28 | 0.91 | 0.057 0.778 0.600 | 1.02 | W2 | 3.13 |
| I10 | 0.90 | 0.529 0.653 0.189 | 0.97 | I29 | 3.03 |
| W3 | 0.86 | 0.700 0.306 0.511 | 0.48 | I26 | 2.57 |
| W2 | 0.85 | 0.000 0.708 0.433 | 0.46 | I30 | 2.25 |

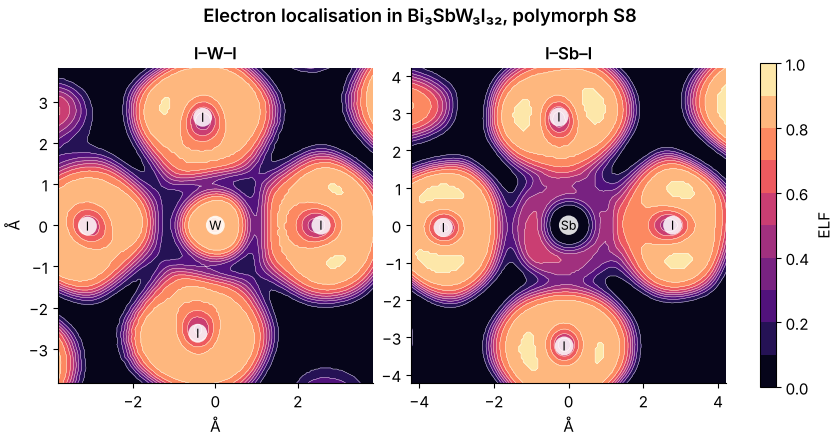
The electron localisation function of the valence electrons in planes through I–W–I and I–Sb–I. Atoms within 0.35 Å of a plane are labelled, and values inside their cores mean nothing. Any specks or ragged edges where the density is low are numerical noise.

VASP averages an electron's electrostatic energy in the smooth density over a small sphere round each nucleus. Between atoms of one element, a lower energy tends to bind the core electrons more tightly. It isn't a core level, which also feels exchange and correlation, and the true shape of the atom's own shells inside its sphere. So calculated core levels can split by more or less. These are VASP's values in eV, with the atoms in order of atomic number.

```
 average (electrostatic) potential at core
       1 -90.3446       2 -98.0626       3 -97.7272       4 -97.5893       5 -98.0499
       6 -97.4509       7 -97.8138       8 -97.6734       9 -97.9770      10 -98.0858
      11 -98.0263      12 -97.3378      13 -97.7280      14 -98.6440      15 -97.9281
      16 -97.8657      17 -97.7588      18 -97.8232      19 -97.8586      20 -97.7107
      21 -97.8526      22 -97.8715      23 -98.0525      24 -97.9506      25 -98.1430
      26 -97.9161      27 -98.1423      28 -97.8586      29 -97.7908      30 -98.1764
      31 -97.7935      32 -97.9195      33 -98.0203      34-102.9859      35-103.0864
      36-103.0196      37 -64.7560      38 -64.7031      39 -64.8019
```

| Site | Energy at the core (eV) | Below the element's mean (eV) | Madelung potential of the Bader charges (V) | Of the nominal charges (V) |
| --- | --- | --- | --- | --- |
| Bi1 | -64.756 | 0.00 | -6.53 | -16.58 |
| Bi2 | -64.703 | -0.05 | -6.59 | -16.93 |
| Bi3 | -64.802 | +0.05 | -6.44 | -17.51 |
| Sb | -90.345 | 0.00 | -6.07 | -24.68 |
| W1 | -102.986 | -0.04 | -8.87 | -36.20 |
| W2 | -103.086 | +0.06 | -9.17 | -36.65 |
| W3 | -103.020 | -0.01 | -8.05 | -36.86 |
| I1 | -98.063 | +0.17 | -1.49 | -2.25 |
| I2 | -97.727 | -0.17 | +2.34 | +9.85 |
| I3 | -97.589 | -0.30 | +3.33 | +9.69 |
| I4 | -98.050 | +0.16 | +2.32 | +10.22 |
| I5 | -97.451 | -0.44 | +1.72 | +8.78 |
| I6 | -97.814 | -0.08 | +2.52 | +10.57 |
| I7 | -97.673 | -0.22 | +3.24 | +11.46 |
| I8 | -97.977 | +0.08 | +2.99 | +11.09 |
| I9 | -98.086 | +0.19 | +2.38 | +9.88 |
| I10 | -98.026 | +0.13 | +4.31 | +13.57 |
| I11 | -97.338 | -0.56 | +2.08 | +4.01 |
| I12 | -97.728 | -0.17 | +3.22 | +11.55 |
| I13 | -98.644 | +0.75 | +2.15 | +12.11 |
| I14 | -97.928 | +0.03 | +3.24 | +6.50 |
| I15 | -97.866 | -0.03 | +1.15 | +2.02 |
| I16 | -97.759 | -0.13 | +3.36 | +7.63 |
| I17 | -97.823 | -0.07 | +3.43 | +8.64 |
| I18 | -97.859 | -0.04 | +3.30 | +7.08 |
| I19 | -97.711 | -0.18 | +3.38 | +8.25 |
| I20 | -97.853 | -0.04 | +2.46 | +11.07 |
| I21 | -97.871 | -0.02 | +2.29 | +9.65 |
| I22 | -98.052 | +0.16 | +2.24 | +9.76 |
| I23 | -97.951 | +0.06 | +2.30 | +9.79 |
| I24 | -98.143 | +0.25 | +1.24 | +3.80 |
| I25 | -97.916 | +0.02 | +2.27 | +9.60 |
| I26 | -98.142 | +0.25 | +2.37 | +9.41 |
| I27 | -97.859 | -0.04 | +2.68 | +11.35 |
| I28 | -97.791 | -0.10 | +2.46 | +9.87 |
| I29 | -98.176 | +0.28 | +2.42 | +11.14 |
| I30 | -97.793 | -0.10 | +2.06 | +9.19 |
| I31 | -97.919 | +0.03 | +2.24 | +11.51 |
| I32 | -98.020 | +0.13 | +2.35 | +10.71 |

The Madelung potentials are Ewald sums over point charges at the other nuclei. A higher one binds electrons more tightly, but it leaves out the atom's own charge and the shapes of its neighbours, so it need not follow small shifts. Their energy, E = ½ Σ qV, is -1.16 eV per atom with the Bader charges and -15.67 with the nominal ones.
